# The orderings of Zn5Fe5Co5Br24O3 on framework F3

The nominal charges in Zn5Fe5Co5Br24O3 are Zn +2, Fe +2, Co +2, Br -1 and O -2. This lists ways in which its elements can be arranged on one framework, each relaxed, atoms and cell together. These energies come from a learned interatomic potential, not from DFT, and are for static structures at zero pressure.

Framework F3 was taken from state S278. In its cell of 42 atoms, Fe, Co and Zn share sites, which gives 756756 arrangements. With the shared sites taken as alike it has space group P1, and 1 symmetry operations map the cell on itself. 1941 distinct ones were relaxed. A lattice cluster expansion proposed most of them, by importance sampling, but every energy is the potential's own. In 6 the atoms left the framework as they relaxed.

The mean cell, in Å and degrees: a 6.457, b 6.431, c 28.335, α 89.0, β 84.3, γ 60.0
Its other atoms, in fractional coordinates:
Br 0.301 0.767 0.215
Br 0.994 0.584 0.777
Br 0.048 0.232 0.673
Br 0.577 0.454 0.319
Br 0.781 0.199 0.558
Br 0.170 0.179 0.454
Br 0.898 0.278 0.945
Br 0.751 0.407 0.074
Br 0.631 0.103 0.215
Br 0.325 0.920 0.777
Br 0.381 0.565 0.673
Br 0.911 0.787 0.319
Br 0.115 0.532 0.558
Br 0.503 0.512 0.454
Br 0.316 0.587 0.893
Br 0.029 0.769 0.106
Br 0.965 0.434 0.215
Br 0.660 0.252 0.777
Br 0.714 0.899 0.673
Br 0.244 0.121 0.319
Br 0.448 0.865 0.558
Br 0.836 0.846 0.454
Br 0.599 0.943 0.886
Br 0.357 0.104 0.099
O 0.297 0.806 0.000
O 0.291 0.360 0.999
O 0.755 0.844 0.990
The shared sites:
1 0.687 0.575 0.725
2 0.142 0.855 0.506
3 0.476 0.189 0.506
4 0.169 0.142 0.021
5 0.353 0.242 0.725
6 0.605 0.777 0.267
7 0.020 0.909 0.725
8 0.938 0.112 0.267
9 0.272 0.444 0.267
10 0.809 0.522 0.506
11 0.095 0.689 0.969
12 0.726 0.808 0.057
13 0.571 0.714 0.952
14 0.357 0.532 0.046
15 0.579 0.165 0.955

Each line gives the elements on the shared sites in that order, the space group before relaxing if it isn't P1, the number of arrangements that symmetry makes the same as this one, the relaxed volume in Å³/atom, and the energy in meV per atom above the lowest state of Zn5Fe5Co5Br24O3 that the search found. These are the 100 lowest of the 1941, in no order.

Co Co Fe Fe Co Zn Fe Co Co Fe Zn Zn Zn Zn Fe, ×1, 23.68, +1.6
Co Co Fe Fe Co Zn Fe Fe Co Co Zn Zn Zn Zn Fe, ×1, 23.69, +1.7
Co Co Fe Fe Fe Co Zn Co Co Fe Zn Zn Zn Zn Fe, ×1, 23.67, +1.6
Co Co Zn Fe Co Fe Fe Co Fe Co Zn Zn Zn Zn Fe, ×1, 23.66, +1.8
Co Fe Co Fe Co Fe Fe Co Co Zn Zn Zn Zn Zn Fe, ×1, 23.69, +1.6
Co Co Co Fe Zn Co Fe Fe Fe Co Zn Zn Zn Zn Fe, ×1, 23.68, +1.8
Co Co Co Fe Co Zn Fe Fe Co Fe Zn Zn Zn Zn Fe, ×1, 23.69, +1.7
Co Co Co Fe Co Co Fe Fe Fe Zn Zn Zn Zn Zn Fe, ×1, 23.70, +1.7
Co Fe Co Fe Zn Fe Fe Co Co Co Zn Zn Zn Zn Fe, ×1, 23.66, +1.7
Fe Co Fe Fe Co Co Fe Zn Co Co Zn Zn Zn Zn Fe, ×1, 23.67, +1.6
Co Co Co Fe Fe Zn Fe Fe Co Co Zn Zn Zn Zn Fe, ×1, 23.70, +1.6
Co Zn Co Fe Fe Fe Co Co Fe Co Zn Zn Zn Zn Fe, ×1, 23.67, +1.7
Co Co Co Fe Fe Zn Fe Co Co Fe Zn Zn Zn Zn Fe, ×1, 23.66, +1.6
Co Co Co Fe Fe Co Fe Co Fe Zn Zn Zn Zn Zn Fe, ×1, 23.68, +1.6
Co Fe Zn Fe Fe Co Fe Co Co Co Zn Zn Zn Zn Fe, ×1, 23.67, +1.5
Co Co Co Fe Fe Co Co Fe Zn Fe Zn Zn Zn Zn Fe, ×1, 23.70, +1.7
Co Zn Fe Fe Co Co Co Fe Fe Co Zn Zn Zn Zn Fe, ×1, 23.69, +1.8
Co Fe Co Fe Fe Co Fe Co Co Zn Zn Zn Zn Zn Fe, ×1, 23.68, +1.5
Co Fe Co Fe Co Co Fe Fe Co Zn Zn Zn Zn Zn Fe, ×1, 23.66, +1.7
Co Co Zn Fe Co Co Fe Fe Fe Co Zn Zn Zn Zn Fe, ×1, 23.66, +1.7
Co Fe Co Fe Fe Co Fe Zn Co Co Zn Zn Zn Zn Fe, ×1, 23.66, +1.6
Fe Co Co Fe Co Fe Fe Co Co Zn Zn Zn Zn Zn Fe, ×1, 23.66, +1.6
Co Fe Co Fe Zn Co Fe Co Co Fe Zn Zn Zn Zn Fe, ×1, 23.67, +1.6
Fe Co Co Fe Zn Fe Fe Co Co Co Zn Zn Zn Zn Fe, ×1, 23.66, +1.7
Co Fe Zn Fe Co Fe Fe Co Co Co Zn Zn Zn Zn Fe, ×1, 23.68, +1.7
Co Co Co Fe Fe Fe Zn Co Co Fe Zn Zn Zn Zn Fe, ×1, 23.66, +1.7
Fe Co Zn Fe Co Co Fe Fe Co Co Zn Zn Zn Zn Fe, ×1, 23.68, +1.6
Co Fe Co Fe Zn Co Fe Fe Co Co Zn Zn Zn Zn Fe, ×1, 23.66, +1.7
Co Fe Fe Fe Co Co Fe Co Co Zn Zn Zn Zn Zn Fe, ×1, 23.67, +1.6
Fe Co Zn Fe Fe Co Fe Co Co Co Zn Zn Zn Zn Fe, ×1, 23.68, +1.6
Co Fe Co Fe Co Co Fe Co Fe Zn Zn Zn Zn Zn Fe, ×1, 23.69, +1.7
Fe Fe Co Fe Zn Co Fe Co Co Co Zn Zn Zn Zn Fe, ×1, 23.66, +1.6
Co Fe Co Fe Co Zn Fe Co Co Fe Zn Zn Zn Zn Fe, ×1, 23.65, +1.6
Co Co Co Fe Zn Fe Fe Co Co Fe Zn Zn Zn Zn Fe, ×1, 23.67, +1.7
Co Fe Co Fe Co Co Co Fe Zn Fe Zn Zn Zn Zn Fe, ×1, 23.69, +1.7
Co Zn Fe Fe Fe Co Co Co Co Fe Zn Zn Zn Zn Fe, ×1, 23.70, +1.5
Co Co Co Fe Zn Fe Fe Fe Co Co Zn Zn Zn Zn Fe, ×1, 23.66, +1.8
Co Fe Co Fe Co Zn Fe Fe Co Co Zn Zn Zn Zn Fe, ×1, 23.69, +1.7
Co Fe Co Fe Fe Co Zn Co Co Fe Zn Zn Zn Zn Fe, ×1, 23.66, +1.6
Co Fe Co Fe Fe Zn Fe Co Co Co Zn Zn Zn Zn Fe, ×1, 23.66, +1.6
Co Co Zn Fe Fe Co Fe Co Co Fe Zn Zn Zn Zn Fe, ×1, 23.68, +1.5
Co Fe Co Fe Co Co Fe Zn Fe Co Zn Zn Zn Zn Fe, ×1, 23.69, +1.7
Co Fe Co Fe Co Co Zn Fe Co Fe Zn Zn Zn Zn Fe, ×1, 23.66, +1.7
Co Co Zn Fe Fe Co Fe Fe Co Co Zn Zn Zn Zn Fe, ×1, 23.68, +1.6
Co Fe Fe Fe Fe Co Zn Co Co Co Zn Zn Zn Zn Fe, ×1, 23.67, +1.6
Co Co Co Fe Co Fe Fe Zn Co Fe Zn Zn Zn Zn Fe, ×1, 23.67, +1.7
Co Co Co Fe Fe Fe Zn Co Fe Co Zn Zn Zn Zn Fe, ×1, 23.66, +1.7
Fe Co Zn Fe Co Co Fe Co Fe Co Zn Zn Zn Zn Fe, ×1, 23.66, +1.6
Fe Co Co Fe Co Zn Fe Fe Co Co Zn Zn Zn Zn Fe, ×1, 23.70, +1.6
Fe Co Co Fe Fe Co Zn Co Co Fe Zn Zn Zn Zn Fe, ×1, 23.65, +1.6
Fe Zn Co Fe Co Fe Co Co Fe Co Zn Zn Zn Zn Fe, ×1, 23.70, +1.7
Co Co Fe Fe Co Co Fe Fe Co Zn Zn Zn Zn Zn Fe, ×1, 23.67, +1.7
Co Co Zn Fe Fe Fe Fe Co Co Co Zn Zn Zn Zn Fe, ×1, 23.66, +1.6
Fe Co Co Fe Fe Zn Fe Co Co Co Zn Zn Zn Zn Fe, ×1, 23.66, +1.6
Co Co Fe Fe Fe Co Fe Zn Co Co Zn Zn Zn Zn Fe, ×1, 23.69, +1.5
Co Co Fe Fe Co Zn Fe Co Fe Co Zn Zn Zn Zn Fe, ×1, 23.69, +1.7
Co Co Co Fe Fe Zn Fe Co Fe Co Zn Zn Zn Zn Fe, ×1, 23.66, +1.7
Co Co Co Fe Fe Co Fe Fe Co Zn Zn Zn Zn Zn Fe, ×1, 23.68, +1.6
Co Co Fe Fe Zn Co Fe Fe Co Co Zn Zn Zn Zn Fe, ×1, 23.65, +1.7
Co Fe Zn Fe Co Co Fe Co Fe Co Zn Zn Zn Zn Fe, ×1, 23.67, +1.6
Co Co Co Fe Fe Co Fe Zn Co Fe Zn Zn Zn Zn Fe, ×1, 23.66, +1.6
Co Fe Fe Fe Co Fe Zn Co Co Co Zn Zn Zn Zn Fe, ×1, 23.68, +1.7
Fe Fe Co Fe Fe Co Co Zn Co Co Zn Zn Zn Zn Fe, ×1, 23.66, +1.6
Co Fe Co Fe Zn Co Co Fe Fe Co Zn Zn Zn Zn Fe, ×1, 23.68, +1.8
Fe Fe Co Fe Fe Co Co Co Co Zn Zn Zn Zn Zn Fe, ×1, 23.68, +1.5
Co Zn Co Fe Fe Co Fe Fe Co Co Zn Zn Zn Zn Fe, ×1, 23.68, +1.6
Co Fe Co Fe Fe Co Fe Co Zn Co Zn Zn Zn Zn Fe, ×1, 23.66, +1.6
Co Zn Fe Fe Co Co Fe Fe Co Co Zn Zn Zn Zn Fe, ×1, 23.69, +1.6
Co Fe Co Fe Fe Zn Co Fe Co Co Zn Zn Zn Zn Fe, ×1, 23.70, +1.7
Co Zn Fe Fe Co Co Fe Co Co Fe Zn Zn Zn Zn Fe, ×1, 23.69, +1.6
Co Co Fe Fe Fe Fe Co Zn Co Co Zn Zn Zn Zn Fe, ×1, 23.68, +1.7
Fe Zn Co Fe Co Co Fe Co Fe Co Zn Zn Zn Zn Fe, ×1, 23.68, +1.6
Co Fe Co Fe Fe Co Co Zn Fe Co Zn Zn Zn Zn Fe, ×1, 23.70, +1.7
Fe Fe Zn Fe Co Fe Co Co Co Co Zn Zn Zn Zn Fe, ×1, 23.69, +1.6
Co Co Fe Fe Co Fe Co Zn Co Fe Zn Zn Zn Zn Fe, ×1, 23.69, +1.7
Co Zn Co Fe Co Fe Fe Co Co Fe Zn Zn Zn Zn Fe, ×1, 23.66, +1.6
Co Co Fe Fe Zn Co Co Fe Co Fe Zn Zn Zn Zn Fe, ×1, 23.70, +1.7
Co Co Co Fe Fe Zn Co Co Fe Fe Zn Zn Zn Zn Fe, ×1, 23.68, +1.7
Fe Co Co Fe Fe Co Co Co Fe Zn Zn Zn Zn Zn Fe, ×1, 23.67, +1.6
Co Zn Fe Fe Co Fe Fe Co Co Co Zn Zn Zn Zn Fe, ×1, 23.66, +1.6
Zn Fe Co Fe Fe Co Fe Co Co Co Zn Zn Zn Zn Fe, ×1, 23.65, +1.6
Co Co Zn Fe Fe Fe Co Fe Co Co Zn Zn Zn Zn Fe, ×1, 23.71, +1.7
Fe Co Co Fe Co Co Fe Co Zn Fe Zn Zn Zn Zn Fe, ×1, 23.67, +1.6
Fe Co Co Fe Co Co Co Fe Fe Zn Zn Zn Zn Zn Fe, ×1, 23.72, +1.7
Co Co Co Fe Fe Co Fe Co Zn Fe Zn Zn Zn Zn Fe, ×1, 23.68, +1.6
Co Fe Zn Fe Fe Co Co Fe Co Co Zn Zn Zn Zn Fe, ×1, 23.69, +1.6
Co Co Fe Fe Fe Zn Co Fe Co Co Zn Zn Zn Zn Fe, ×1, 23.70, +1.7
Co Fe Co Fe Fe Fe Co Zn Co Co Zn Zn Zn Zn Fe, ×1, 23.69, +1.7
Co Co Fe Fe Fe Co Co Zn Fe Co Zn Zn Zn Zn Fe, ×1, 23.68, +1.7
Co Fe Co Fe Fe Fe Co Co Co Zn Zn Zn Zn Zn Fe, ×1, 23.68, +1.6
Co Co Zn Fe Fe Fe Co Co Fe Co Zn Zn Zn Zn Fe, ×1, 23.68, +1.7
Co Co Fe Fe Co Co Fe Fe Zn Co Zn Zn Zn Zn Fe, ×1, 23.67, +1.7
Co Zn Co Fe Fe Co Fe Co Fe Co Zn Zn Zn Zn Fe, ×1, 23.70, +1.6
Fe Zn Fe Fe Co Co Fe Co Co Co Zn Zn Zn Zn Fe, ×1, 23.66, +1.5
Co Zn Co Fe Co Co Fe Fe Fe Co Zn Zn Zn Zn Fe, ×1, 23.68, +1.7
Co Fe Zn Fe Co Fe Co Co Co Fe Zn Zn Zn Zn Fe, ×1, 23.66, +1.7
Co Fe Fe Fe Fe Co Co Co Co Zn Zn Zn Zn Zn Fe, ×1, 23.68, +1.6
Fe Zn Co Fe Co Co Fe Co Co Fe Zn Zn Zn Zn Fe, ×1, 23.66, +1.6
Fe Co Co Fe Fe Fe Co Co Co Zn Zn Zn Zn Zn Fe, ×1, 23.70, +1.6
Co Fe Co Fe Fe Co Co Fe Co Zn Zn Zn Zn Zn Fe, ×1, 23.68, +1.6

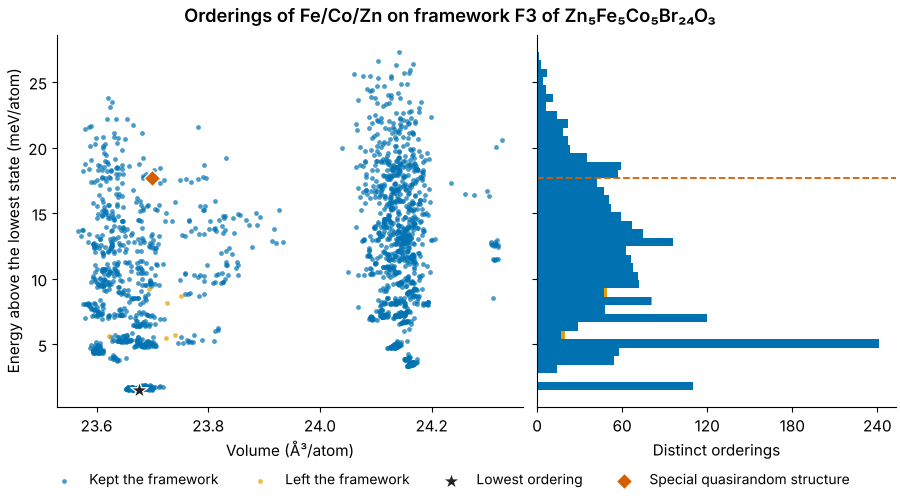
A sample of 1,941 orderings of Fe/Co/Zn in the 42-atom cell of framework F3, weighted towards low energies, lies from +1.5 to +27.3 meV/atom once relaxed. The special quasirandom structure lies at +17.7. In 6 the atoms left the framework.
